# Local structure and the atoms' vibrations: Ga2Sb5F21, polymorph S2

The nominal charges in Ga2Sb5F21 are Ga +3, Sb +3 and F -1.

The phonons here are calculated in the learned interatomic potential that was used for the structure search.

Total scattering and X-ray absorption fine structure see distances between atoms, blurred by vibration. Neighbours tend to move together, so the blur is less than their separate motions would give. For two atoms joined by the unit vector d, the mean square relative displacement is σ² = d·U₁·d + d·U₂·d − 2⟨(d·u₁)(d·u₂)⟩, where U is an atom's own mean square displacement and the last term is summed over all the phonons with their phases.

## Polymorph S2

The phonons are the learned potential's, from a supercell of 2632 atoms and a mesh of 14×8×6 wave vectors. Distances are those of its static structure, with no thermal expansion.

### Near contacts

Each row is a set of contacts that symmetry makes equal, in the first shell of its two elements. Two elements are listed if their shortest distance is within 1.25 times the larger of their nearest-neighbour distances. A shell ends at the widest gap in their distances that begins within 1.35 times the shortest. σ² is in Å². The last column is the share of the two atoms' separate motion at 300 K that their moving together removes.

| Pair | Length (Å) | In the primitive cell | σ² at 20 K | σ² at 100 K | σ² at 200 K | σ² at 300 K | σ² at 450 K | σ² at 600 K | Correlation |
| --- | --- | --- | --- | --- | --- | --- | --- | --- | --- |
| Ga–F | 1.820 | 1 | 0.0021 | 0.0022 | 0.0023 | 0.0027 | 0.0033 | 0.0041 | 88% |
| Ga–F | 1.826 | 1 | 0.0022 | 0.0022 | 0.0024 | 0.0028 | 0.0035 | 0.0044 | 88% |
| Ga–F | 1.874 | 1 | 0.0023 | 0.0024 | 0.0027 | 0.0032 | 0.0042 | 0.0052 | 85% |
| Ga–F | 1.877 | 1 | 0.0025 | 0.0026 | 0.0029 | 0.0035 | 0.0046 | 0.0058 | 85% |
| Ga–F | 1.881 | 1 | 0.0026 | 0.0027 | 0.0031 | 0.0037 | 0.0049 | 0.0063 | 84% |
| Ga–F | 1.885 | 1 | 0.0026 | 0.0027 | 0.0030 | 0.0037 | 0.0048 | 0.0061 | 84% |
| Ga–F | 1.885 | 1 | 0.0024 | 0.0025 | 0.0029 | 0.0034 | 0.0045 | 0.0056 | 85% |
| Ga–F | 1.897 | 1 | 0.0025 | 0.0026 | 0.0030 | 0.0037 | 0.0048 | 0.0061 | 83% |
| Ga–F | 1.905 | 1 | 0.0028 | 0.0029 | 0.0034 | 0.0043 | 0.0057 | 0.0073 | 81% |
| Ga–F | 1.912 | 1 | 0.0027 | 0.0028 | 0.0033 | 0.0040 | 0.0054 | 0.0069 | 82% |
| Ga–F | 1.923 | 1 | 0.0028 | 0.0030 | 0.0035 | 0.0044 | 0.0059 | 0.0075 | 81% |
| Ga–F | 1.969 | 1 | 0.0030 | 0.0033 | 0.0041 | 0.0053 | 0.0072 | 0.0093 | 76% |
| Sb–F | 1.885 | 1 | 0.0017 | 0.0017 | 0.0017 | 0.0019 | 0.0023 | 0.0027 | 96% |
| Sb–F | 1.903 | 1 | 0.0017 | 0.0017 | 0.0018 | 0.0020 | 0.0024 | 0.0030 | 93% |
| Sb–F | 1.905 | 1 | 0.0017 | 0.0018 | 0.0018 | 0.0020 | 0.0025 | 0.0030 | 94% |
| Sb–F | 1.920 | 1 | 0.0018 | 0.0018 | 0.0019 | 0.0022 | 0.0027 | 0.0033 | 92% |
| Sb–F | 1.924 | 1 | 0.0018 | 0.0019 | 0.0020 | 0.0022 | 0.0027 | 0.0033 | 93% |
| Sb–F | 1.928 | 1 | 0.0019 | 0.0019 | 0.0020 | 0.0023 | 0.0028 | 0.0035 | 92% |
| Sb–F | 1.930 | 1 | 0.0019 | 0.0019 | 0.0021 | 0.0023 | 0.0029 | 0.0036 | 92% |
| Sb–F | 1.934 | 1 | 0.0019 | 0.0019 | 0.0021 | 0.0023 | 0.0029 | 0.0036 | 92% |
| Sb–F | 1.946 | 1 | 0.0020 | 0.0020 | 0.0022 | 0.0025 | 0.0032 | 0.0040 | 91% |
| Sb–F | 2.007 | 1 | 0.0024 | 0.0025 | 0.0029 | 0.0036 | 0.0048 | 0.0060 | 84% |
| Sb–F | 2.007 | 1 | 0.0023 | 0.0024 | 0.0027 | 0.0033 | 0.0043 | 0.0054 | 87% |
| Sb–F | 2.068 | 1 | 0.0027 | 0.0029 | 0.0036 | 0.0046 | 0.0062 | 0.0080 | 83% |
| Sb–F | 2.090 | 1 | 0.0031 | 0.0034 | 0.0044 | 0.0058 | 0.0080 | 0.0104 | 78% |
| Sb–F | 2.096 | 1 | 0.0027 | 0.0030 | 0.0039 | 0.0050 | 0.0070 | 0.0090 | 82% |
| Sb–F | 2.133 | 1 | 0.0031 | 0.0034 | 0.0044 | 0.0057 | 0.0079 | 0.0102 | 80% |
| Sb–F | 2.141 | 1 | 0.0031 | 0.0036 | 0.0049 | 0.0065 | 0.0092 | 0.0119 | 72% |
| Sb–F | 2.169 | 1 | 0.0036 | 0.0042 | 0.0060 | 0.0081 | 0.0115 | 0.0150 | 71% |
| Sb–F | 2.187 | 1 | 0.0033 | 0.0039 | 0.0054 | 0.0072 | 0.0102 | 0.0133 | 75% |

Where a shell is narrow, a measurement sees its thermal σ² and the static variance of its lengths added together. By kind, and split at any gap of over 0.2 Å, these are:

| Pair | Contacts in the primitive cell | Mean length (Å) | Static variance (Å²) | Thermal σ² at 20 K (Å²) | At 300 K | Range of lengths (Å) | Range of σ² at 300 K |
| --- | --- | --- | --- | --- | --- | --- | --- |
| Ga–F | 12 | 1.888 | 0.0015 | 0.0026 | 0.0037 | 1.820 to 1.969 | 0.0027 to 0.0053 |
| Sb–F | 18 | 2.010 | 0.0101 | 0.0024 | 0.0039 | 1.885 to 2.187 | 0.0019 to 0.0081 |

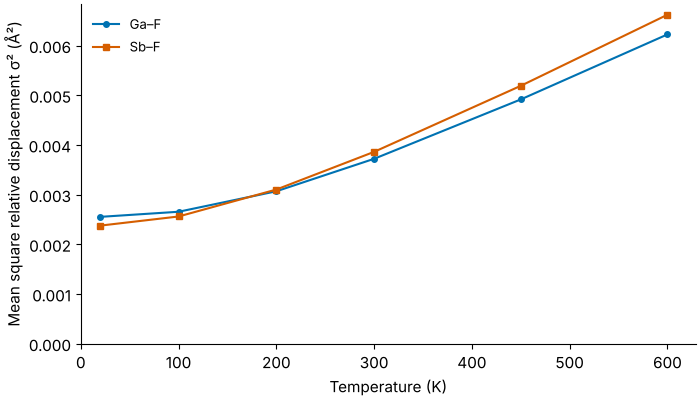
The mean σ² of each kind of near contact in S2. A stiff bond has a small value that rises slowly.

### Pair distribution

Every pair within 13.5 Å adds a Gaussian of variance σ² at its distance. With ρᵢⱼ(r) the pairs of two elements per Å and per atom, each counted from both of its atoms, ρ the atoms per Å³ and w an element's weight, G(r) = Σ wᵢ·wⱼ·ρᵢⱼ(r)/(⟨w⟩²·r) − 4πr·ρ. Here ρ = 1/14.482. For X-rays w is taken as the atomic number, and for neutrons it is the natural element's scattering length in pymatgen's table. At 300 K, in 1/Å²:

| r (Å) | X-rays | neutrons |
| --- | --- | --- |
| 1.20 | −1.04 | −1.04 |
| 1.30 | −1.13 | −1.13 |
| 1.40 | −1.21 | −1.21 |
| 1.50 | −1.30 | −1.30 |
| 1.60 | −1.39 | −1.39 |
| 1.70 | −1.42 | −1.40 |
| 1.80 | −0.21 | 0.24 |
| 1.90 | 4.16 | 3.91 |
| 2.00 | 1.09 | 0.62 |
| 2.10 | −0.07 | −0.60 |
| 2.20 | −0.85 | −1.18 |
| 2.30 | −1.47 | −1.55 |
| 2.40 | −1.41 | −1.02 |
| 2.50 | −0.98 | 0.67 |
| 2.60 | −0.59 | 2.44 |
| 2.70 | −0.57 | 2.52 |
| 2.80 | −0.79 | 1.29 |
| 2.90 | −0.99 | 0.17 |
| 3.00 | −1.15 | −0.39 |
| 3.10 | −1.40 | −0.69 |
| 3.20 | −1.69 | −0.97 |
| 3.30 | −1.88 | −1.17 |
| 3.40 | −1.84 | −1.21 |
| 3.50 | −1.32 | −0.96 |
| 3.60 | −0.55 | −0.53 |
| 3.70 | −0.06 | −0.21 |
| 3.80 | 0.93 | 0.02 |
| 3.90 | 1.32 | −0.17 |
| 4.00 | 1.60 | −0.23 |
| 4.10 | 1.93 | −0.07 |
| 4.20 | 2.12 | 0.15 |
| 4.30 | 2.27 | 0.38 |
| 4.40 | 2.06 | 0.56 |
| 4.50 | 2.05 | 0.87 |
| 4.60 | 2.69 | 1.27 |
| 4.70 | 2.89 | 1.35 |
| 4.80 | 1.63 | 0.92 |
| 4.90 | −0.17 | 0.32 |
| 5.00 | −1.24 | −0.06 |
| 5.10 | −1.52 | −0.18 |
| 5.20 | −1.34 | −0.15 |
| 5.30 | −0.91 | −0.07 |
| 5.40 | −0.55 | −0.14 |
| 5.50 | −0.58 | −0.35 |
| 5.60 | −0.91 | −0.49 |
| 5.70 | −1.26 | −0.54 |
| 5.80 | −1.35 | −0.46 |
| 5.90 | −1.05 | −0.27 |
| 6.00 | −0.64 | −0.13 |
| 6.10 | −0.44 | −0.14 |
| 6.20 | −0.53 | −0.28 |
| 6.30 | −0.74 | −0.41 |
| 6.40 | −0.77 | −0.45 |
| 6.50 | −0.47 | −0.42 |
| 6.60 | −0.02 | −0.35 |
| 6.70 | 0.26 | −0.24 |
| 6.80 | 0.20 | −0.04 |
| 6.90 | −0.03 | 0.28 |
| 7.00 | 0.07 | 0.59 |
| 7.10 | 0.57 | 0.74 |
| 7.20 | 1.08 | 0.68 |
| 7.30 | 1.22 | 0.50 |
| 7.40 | 0.99 | 0.29 |
| 7.50 | 0.73 | 0.15 |
| 7.60 | 0.59 | 0.03 |
| 7.70 | 0.42 | −0.16 |
| 7.80 | 0.17 | −0.39 |
| 7.90 | −0.06 | −0.53 |
| 8.00 | −0.21 | −0.53 |

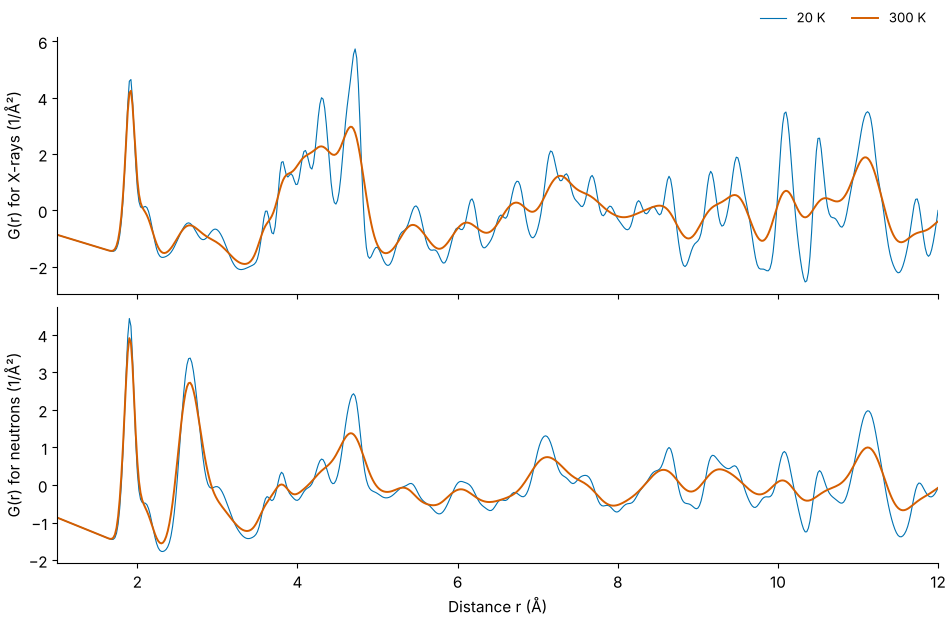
The reduced pair distribution function of S2 at 20 and 300 K, weighted for X-rays and for neutrons. The peaks' widths come from harmonic vibration alone, with no instrument's blur.

### Kinetic energies and isotopes

An atom's kinetic energy K is half of its share of every mode's energy, and its mean force constant is its mass times its mean square angular frequency. K exceeds the classical 3kT/2 by an amount that, when hot, goes as the force constant over the mass, so among one element's sites the stiffest draws the heavy isotopes most. Modes too soft to count elsewhere are given their classical energy here. For a nominal isotope one unit heavier than the element's mean mass m, whether or not it has one, ln β = (K/kT − 3/2)/(m + 1), to first order in the mass. For the first site below at 300 K that is (47.257/25.852 − 1.5)/(19.00 + 1) = 16.40×10⁻³. Between two phases at equilibrium the difference of their 1000 ln β is the vibrational part of the fractionation, per thousand. In the heaviest elements the nucleus's size matters more.

| Element | Atoms | Nearest neighbour (Å) | K at 20 K (meV) | K at 300 K | K at 600 K | Force constant (N/m) | 1000 ln β at 300 K | At 600 K |
| --- | --- | --- | --- | --- | --- | --- | --- | --- |
| F | 1 | 1.924 | 28.013 | 47.257 | 82.087 | 140 | 16.40 | 4.38 |
| F | 1 | 1.905 | 27.991 | 47.583 | 82.295 | 147 | 17.03 | 4.58 |
| F | 1 | 1.881 | 25.840 | 45.682 | 81.184 | 111 | 13.35 | 3.51 |
| F | 1 | 1.934 | 27.936 | 47.120 | 81.997 | 137 | 16.14 | 4.30 |
| F | 1 | 2.007 | 26.435 | 45.758 | 81.209 | 112 | 13.50 | 3.53 |
| F | 1 | 1.820 | 27.559 | 46.918 | 81.894 | 134 | 15.75 | 4.20 |
| F | 1 | 1.930 | 26.635 | 46.613 | 81.732 | 129 | 15.15 | 4.04 |
| F | 1 | 1.877 | 29.744 | 47.555 | 82.199 | 143 | 16.98 | 4.49 |
| F | 1 | 1.903 | 28.204 | 47.740 | 82.386 | 150 | 17.33 | 4.67 |
| F | 1 | 1.969 | 28.610 | 47.016 | 81.905 | 134 | 15.93 | 4.21 |
| F | 1 | 1.946 | 25.241 | 46.028 | 81.411 | 119 | 14.02 | 3.73 |
| F | 1 | 1.905 | 26.403 | 46.016 | 81.370 | 117 | 14.00 | 3.69 |
| F | 1 | 1.920 | 26.097 | 46.862 | 81.902 | 135 | 15.64 | 4.20 |
| F | 1 | 2.090 | 24.984 | 45.081 | 80.844 | 101 | 12.19 | 3.18 |
| F | 1 | 1.923 | 27.470 | 46.392 | 81.564 | 123 | 14.73 | 3.88 |
| F | 1 | 1.826 | 26.356 | 46.204 | 81.493 | 121 | 14.36 | 3.81 |
| F | 1 | 1.885 | 27.794 | 47.893 | 82.507 | 154 | 17.63 | 4.79 |
| F | 1 | 1.928 | 27.216 | 46.858 | 81.865 | 133 | 15.63 | 4.17 |
| F | 1 | 1.897 | 30.221 | 47.748 | 82.313 | 146 | 17.35 | 4.60 |
| F | 1 | 1.885 | 29.038 | 47.039 | 81.901 | 133 | 15.98 | 4.20 |
| F | 1 | 1.874 | 31.336 | 48.597 | 82.803 | 162 | 18.99 | 5.07 |
| Ga | 1 | 1.826 | 23.922 | 44.887 | 80.755 | 360 | 3.34 | 0.87 |
| Ga | 1 | 1.820 | 24.371 | 45.090 | 80.868 | 373 | 3.45 | 0.91 |
| Sb | 1 | 1.903 | 14.941 | 41.882 | 79.191 | 322 | 0.98 | 0.26 |
| Sb | 1 | 1.905 | 14.418 | 42.054 | 79.297 | 344 | 1.03 | 0.27 |
| Sb | 1 | 1.920 | 14.957 | 42.083 | 79.308 | 346 | 1.04 | 0.28 |
| Sb | 1 | 1.885 | 14.261 | 42.171 | 79.370 | 359 | 1.07 | 0.29 |
| Sb | 1 | 1.930 | 15.037 | 42.044 | 79.280 | 340 | 1.03 | 0.27 |

## Limits

As a test, six supercells were drawn from the harmonic phonons' own distribution of displacements, with zero-point motion. This is the rms force that the harmonic constants miss in them, as a share of the whole, at the first of 100, 300 and 600 K where it passes 40%. The test's supercell is smaller than the phonons', and has harmonic constants of its own. A large share need not shift an element's mean frequency much.

| T (K) | All atoms of S2 | F | Ga | Sb |
| --- | --- | --- | --- | --- |
| 600 | 42% | 43% | 39% | 43% |

The motion is harmonic, so the peaks are symmetric. These values have no error bar of their own. With the force constants interpolated between the supercell's own wave vectors, S2 has imaginary modes down to 0.65i THz, which are left out of any sum that meets them. At q = (0, 1/2, 0) in the conventional cell's reciprocal axes, interpolation gives 0.65i THz, and a supercell that holds that wave vector gives 0.70 THz. So that mode is an artefact of the interpolation. False softness tends to overstate the atoms' thermal motion, and makes other values that hang on the lowest modes less sure. In S2 42% of the rms force at 600 K isn't harmonic, so its values at that temperature and above are rough. No separate long-range electric term is added to the phonons, so the splitting of longitudinal from transverse optical modes is missing at Γ and rough near it.
